# The orderings of TlAgAs3AuO9 on framework F4

The nominal charges in TlAgAs3AuO9 are Tl +1, Ag +1, As +5, Au +1 and O -2. This lists ways in which its elements can be arranged on one framework, each relaxed, atoms and cell together. These energies come from a learned interatomic potential, not from DFT, and are for static structures at zero pressure.

Framework F4 was taken from state S2362. In its cell of 60 atoms, Ag, Au and Tl share sites, which gives 34650 arrangements. With the shared sites taken as alike it has space group P1, and 2 symmetry operations map the cell on itself. 859 distinct ones were relaxed. A lattice cluster expansion proposed most of them, by importance sampling, but every energy is the potential's own. In 549 the atoms left the framework as they relaxed.

The mean cell, in Å and degrees: a 8.827, b 9.294, c 12.396, α 75.9, β 88.7, γ 106.6
Its other atoms, in fractional coordinates:
As 0.474 0.064 0.863
As 0.331 0.113 0.470
As 0.378 0.169 0.203
As 0.582 0.888 0.528
As 0.591 0.814 0.796
As 0.594 0.822 0.161
As 0.971 0.550 0.860
As 0.837 0.620 0.450
As 0.877 0.681 0.182
As 0.093 0.382 0.516
As 0.098 0.309 0.791
As 0.105 0.330 0.157
O 0.619 0.969 0.856
O 0.354 0.221 0.330
O 0.525 0.155 0.964
O 0.554 0.274 0.149
O 0.927 0.245 0.516
O 0.938 0.167 0.847
O 0.471 0.811 0.064
O 0.545 0.892 0.669
O 0.517 0.741 0.290
O 0.818 0.744 0.515
O 0.715 0.716 0.130
O 0.761 0.779 0.788
O 0.496 0.061 0.474
O 0.692 0.461 0.475
O 0.501 0.184 0.738
O 0.792 0.417 0.898
O 0.329 0.986 0.229
O 0.717 0.999 0.151
O 0.117 0.456 0.856
O 0.851 0.718 0.311
O 0.027 0.660 0.949
O 0.031 0.814 0.119
O 0.429 0.739 0.530
O 0.439 0.669 0.862
O 0.983 0.296 0.063
O 0.068 0.393 0.662
O 0.030 0.247 0.288
O 0.334 0.243 0.536
O 0.245 0.235 0.131
O 0.267 0.275 0.795
O 0.018 0.586 0.452
O 0.173 0.965 0.491
O 0.988 0.654 0.729
O 0.295 0.928 0.892
O 0.864 0.501 0.202
O 0.220 0.512 0.141
The shared sites:
1 0.959 0.920 0.635
2 0.755 0.207 0.025
3 0.746 0.272 0.335
4 0.995 0.932 0.901
5 0.947 0.992 0.313
6 0.726 0.236 0.632
7 0.466 0.440 0.638
8 0.250 0.718 0.018
9 0.229 0.767 0.348
10 0.490 0.433 0.922
11 0.436 0.485 0.328
12 0.212 0.711 0.635

Each line gives the elements on the shared sites in that order, the space group before relaxing if it isn't P1, the number of arrangements that symmetry makes the same as this one, the relaxed volume in Å³/atom, and the energy in meV per atom above the lowest state of TlAgAs3AuO9 that the search found. These are the 100 lowest of the 859, in no order.

Au Tl Ag Ag Tl Au Ag Tl Au Ag Tl Au, ×2, 15.39, +101.4, left the framework
Ag Au Ag Tl Ag Au Tl Tl Tl Au Ag Au, ×2, 15.98, +114.1
Au Au Ag Ag Ag Tl Au Tl Tl Tl Ag Au, ×2, 15.86, +113.2, left the framework
Au Tl Ag Au Tl Ag Au Tl Au Ag Tl Ag, ×2, 15.59, +116.7, left the framework
Au Tl Ag Ag Ag Au Tl Tl Au Ag Tl Au, ×2, 15.60, +116.3, left the framework
Au Tl Ag Tl Ag Au Ag Au Tl Tl Ag Au, ×2, 16.00, +111.8, left the framework
Au Au Tl Ag Tl Au Ag Tl Ag Tl Ag Au, ×2, 16.36, +117.8, left the framework
Au Au Tl Tl Ag Ag Au Tl Ag Tl Ag Au, ×2, 15.95, +114.3, left the framework
Ag Tl Tl Ag Ag Au Au Tl Au Ag Tl Au, ×2, 15.53, +109.0, left the framework
Au Tl Ag Au Tl Au Au Tl Ag Ag Tl Ag, ×2, 15.53, +117.0, left the framework
Au Tl Ag Tl Tl Au Ag Tl Au Ag Ag Au, ×2, 15.74, +108.6, left the framework
Ag Au Tl Au Ag Ag Au Tl Tl Tl Ag Au, ×2, 15.43, +113.9, left the framework
Ag Au Ag Tl Ag Au Au Tl Ag Tl Tl Au, ×2, 16.25, +117.8
Au Tl Ag Ag Tl Tl Ag Tl Au Ag Au Au, ×2, 15.17, +115.3, left the framework
Au Tl Ag Au Ag Ag Au Tl Tl Tl Ag Au, ×2, 16.24, +111.1, left the framework
Ag Tl Tl Au Ag Au Au Tl Tl Ag Ag Au, ×2, 15.43, +118.3, left the framework
Au Au Ag Ag Tl Au Ag Tl Ag Tl Tl Au, ×2, 16.47, +114.4, left the framework
Au Au Ag Tl Ag Ag Au Tl Ag Tl Tl Au, ×2, 16.56, +118.5, left the framework
Tl Au Tl Au Ag Au Au Tl Tl Ag Ag Ag, ×2, 15.42, +116.3, left the framework
Au Au Ag Ag Ag Au Tl Tl Ag Tl Tl Au, ×2, 16.09, +115.5
Au Tl Ag Tl Ag Au Au Tl Ag Tl Ag Au, ×1, 16.79, +107.2
Au Tl Tl Ag Tl Au Ag Tl Au Ag Ag Au, ×2, 15.70, +117.0, left the framework
Ag Au Ag Au Tl Au Ag Tl Tl Tl Ag Au, ×2, 15.64, +116.8, left the framework
Tl Tl Ag Ag Tl Au Ag Au Au Ag Tl Au, ×2, 15.84, +117.7, left the framework
Au Au Ag Tl Ag Au Tl Tl Ag Tl Ag Au, ×2, 16.14, +113.6
Au Tl Ag Ag Ag Au Au Tl Ag Tl Tl Au, ×2, 16.70, +111.8, left the framework
Ag Au Tl Au Ag Au Tl Tl Tl Ag Ag Au, ×2, 15.23, +113.0
Ag Au Ag Au Ag Au Tl Tl Tl Tl Ag Au, ×2, 15.43, +114.5, left the framework
Tl Au Ag Ag Ag Au Au Tl Tl Tl Ag Au, ×2, 15.60, +112.6, left the framework
Au Au Tl Ag Ag Au Au Tl Tl Tl Ag Ag, ×2, 16.23, +117.6, left the framework
Au Tl Ag Ag Tl Au Au Tl Ag Tl Ag Au, ×2, 16.02, +116.3, left the framework
Au Au Ag Tl Ag Au Ag Tl Ag Tl Tl Au, ×2, 16.50, +117.3
Au Au Ag Ag Tl Ag Au Tl Ag Tl Tl Au, ×2, 16.44, +114.5, left the framework
Au Tl Au Ag Tl Ag Ag Tl Au Ag Tl Au, ×2, 15.53, +104.7, left the framework
Tl Au Tl Ag Ag Ag Au Tl Ag Tl Au Au, ×2, 15.75, +118.8, left the framework
Ag Au Tl Au Ag Tl Au Au Tl Ag Ag Tl, ×2, 15.57, +117.4, left the framework
Ag Tl Ag Ag Tl Au Au Tl Au Ag Tl Au, ×2, 15.60, +114.4, left the framework
Au Au Ag Tl Tl Ag Au Tl Ag Tl Ag Au, ×2, 16.34, +114.7, left the framework
Au Au Ag Ag Tl Au Tl Tl Ag Tl Ag Au, ×2, 15.96, +107.1, left the framework
Ag Tl Ag Tl Ag Au Au Au Tl Tl Ag Au, ×2, 16.04, +115.3, left the framework
Au Tl Ag Tl Ag Tl Au Au Ag Tl Ag Au, ×2, 15.45, +116.5, left the framework
Au Au Ag Tl Ag Tl Au Au Ag Tl Ag Tl, ×1, 15.35, +105.4, left the framework
Ag Au Ag Au Tl Ag Au Tl Tl Tl Ag Au, ×2, 15.51, +117.2, left the framework
Tl Tl Ag Au Ag Au Au Tl Ag Tl Ag Au, ×2, 15.28, +118.6
Au Tl Tl Ag Ag Au Tl Au Tl Ag Ag Au, ×2, 15.39, +115.4
Au Tl Ag Ag Tl Ag Au Tl Au Ag Tl Au, ×2, 15.72, +104.3, left the framework
Au Tl Ag Tl Ag Au Au Tl Ag Au Tl Ag, ×2, 16.81, +115.6, left the framework
Au Au Ag Tl Ag Au Au Tl Tl Tl Ag Ag, ×2, 16.13, +110.9, left the framework
Ag Tl Au Ag Tl Au Ag Tl Au Ag Tl Au, ×1, 15.62, +107.9, left the framework
Ag Au Tl Au Ag Au Ag Tl Tl Tl Ag Au, ×2, 15.59, +115.3
Ag Tl Tl Ag Ag Au Au Au Tl Tl Ag Au, ×2, 16.22, +118.2, left the framework
Au Tl Ag Ag Tl Au Au Tl Ag Ag Tl Au, ×1, 16.29, +110.8, left the framework
Au Tl Ag Ag Tl Au Tl Tl Au Ag Ag Au, ×2, 15.32, +112.9, left the framework
Ag Au Ag Au Tl Au Tl Tl Tl Ag Ag Au, ×2, 15.30, +116.6, left the framework
Au Au Ag Tl Ag Tl Au Au Ag Tl Tl Ag, ×2, 16.56, +116.8, left the framework
Ag Au Ag Tl Ag Au Au Tl Tl Tl Ag Au, ×2, 15.89, +108.1, left the framework
Ag Au Tl Tl Ag Au Au Tl Tl Ag Ag Au, ×2, 15.58, +116.9, left the framework
Au Tl Ag Au Ag Ag Au Tl Ag Tl Tl Au, ×2, 16.61, +113.6, left the framework
Ag Au Ag Au Ag Tl Au Tl Tl Tl Ag Au, ×2, 15.49, +116.1, left the framework
Ag Tl Tl Au Ag Au Au Tl Ag Tl Ag Au, ×2, 15.16, +117.3
Au Au Ag Tl Ag Ag Au Tl Tl Ag Tl Au, ×2, 16.30, +110.1, left the framework
Au Tl Au Tl Ag Ag Tl Au Ag Ag Tl Au, ×2, 15.97, +118.0, left the framework
Au Tl Ag Tl Ag Au Ag Au Ag Tl Tl Au, ×2, 15.64, +113.8, left the framework
Tl Au Ag Ag Tl Au Tl Tl Au Ag Ag Au, ×2, 15.34, +118.2, left the framework
Au Au Tl Ag Ag Ag Au Tl Tl Tl Ag Au, ×2, 16.16, +114.6, left the framework
Au Au Ag Ag Tl Au Tl Tl Au Tl Ag Ag, ×2, 15.81, +113.9, left the framework
Au Au Ag Ag Tl Au Au Tl Ag Tl Tl Ag, ×2, 16.64, +112.4, left the framework
Ag Tl Au Au Ag Ag Tl Au Tl Ag Tl Au, ×2, 15.81, +118.8, left the framework
Au Tl Au Ag Tl Au Ag Tl Au Ag Tl Ag, ×2, 15.07, +110.6, left the framework
Tl Au Ag Au Ag Au Ag Tl Tl Tl Ag Au, ×2, 15.51, +117.2
Au Tl Ag Ag Ag Au Au Tl Tl Ag Tl Au, ×2, 16.23, +111.8, left the framework
Au Au Ag Ag Ag Ag Au Tl Tl Tl Tl Au, ×2, 16.23, +116.3, left the framework
Ag Au Tl Ag Ag Au Au Tl Tl Tl Ag Au, ×2, 15.69, +110.6, left the framework
Au Tl Tl Ag Ag Au Au Tl Tl Ag Ag Au, ×1, 16.63, +105.2, left the framework
Au Tl Au Tl Tl Ag Ag Au Ag Tl Ag Au, ×2, 16.72, +111.1, left the framework
Au Tl Ag Ag Ag Au Au Tl Tl Tl Ag Au, ×2, 16.75, +108.9, left the framework
Au Tl Tl Au Ag Ag Au Tl Ag Tl Ag Au, ×2, 16.58, +118.6, left the framework
Au Au Ag Ag Ag Au Tl Tl Tl Tl Ag Au, ×2, 16.26, +117.6, left the framework
Au Au Tl Tl Ag Au Ag Tl Au Tl Ag Ag, ×2, 16.35, +118.3, left the framework
Au Tl Ag Ag Tl Au Au Tl Au Ag Tl Ag, ×2, 15.69, +105.0, left the framework
Au Tl Ag Tl Ag Ag Au Tl Ag Au Tl Au, ×2, 16.73, +117.2, left the framework
Au Au Ag Ag Tl Au Ag Tl Tl Tl Ag Au, ×2, 16.52, +110.7, left the framework
Au Au Ag Tl Ag Ag Au Tl Tl Tl Ag Au, ×2, 15.96, +112.2, left the framework
Tl Au Ag Ag Ag Au Tl Tl Tl Au Ag Au, ×2, 15.51, +113.9
Au Tl Ag Au Tl Ag Au Tl Ag Ag Tl Au, ×2, 15.59, +117.8, left the framework
Au Au Ag Tl Ag Au Ag Tl Tl Tl Ag Au, ×2, 16.16, +111.8, left the framework
Au Au Ag Ag Tl Ag Au Tl Tl Tl Ag Au, ×2, 16.09, +108.1, left the framework
Au Tl Au Ag Ag Ag Au Tl Tl Ag Tl Au, ×2, 16.22, +115.4, left the framework
Tl Au Ag Ag Ag Au Au Tl Ag Tl Tl Au, ×2, 15.50, +112.9, left the framework
Tl Au Tl Ag Ag Au Au Tl Ag Ag Tl Au, ×2, 15.34, +118.3, left the framework
Ag Au Ag Au Tl Au Tl Tl Ag Ag Tl Au, ×2, 15.39, +118.7
Au Au Ag Ag Ag Au Tl Tl Au Tl Tl Ag, ×2, 15.87, +113.0, left the framework
Tl Au Tl Ag Ag Au Au Tl Ag Tl Ag Au, ×2, 15.65, +111.9, left the framework
Au Tl Tl Au Tl Ag Au Tl Ag Ag Ag Au, ×2, 15.66, +114.3, left the framework
Ag Au Ag Tl Ag Tl Au Au Tl Tl Ag Au, ×2, 15.41, +118.5, left the framework
Au Au Ag Tl Ag Au Au Tl Ag Tl Tl Ag, ×2, 16.47, +116.0, left the framework
Au Au Ag Au Tl Ag Au Tl Ag Tl Ag Tl, ×2, 16.15, +116.2, left the framework
Au Au Tl Ag Ag Au Ag Tl Tl Tl Ag Au, ×2, 16.31, +113.2, left the framework
Au Tl Ag Tl Ag Ag Au Au Ag Tl Tl Au, ×2, 16.65, +117.7, left the framework
Au Tl Tl Tl Ag Ag Au Au Ag Ag Tl Au, ×2, 16.23, +115.2, left the framework

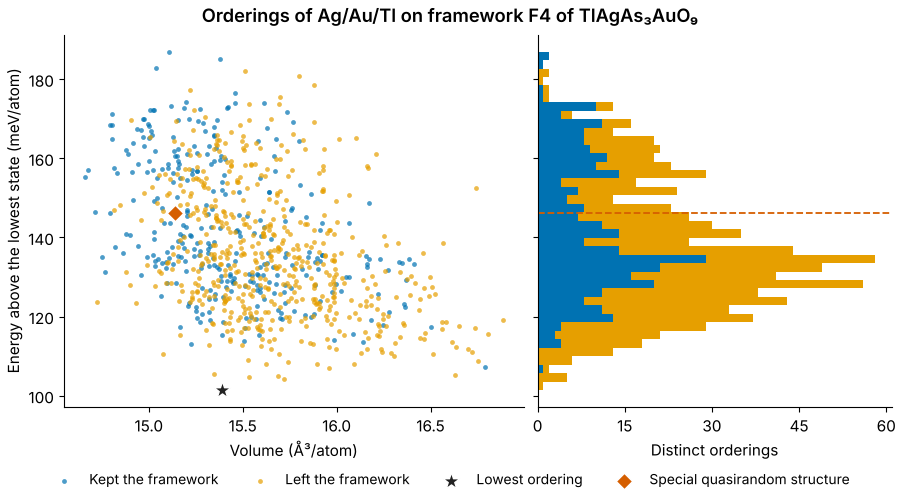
A sample of 859 orderings of Ag/Au/Tl in the 60-atom cell of framework F4, weighted towards low energies, lies from +101.4 to +187.0 meV/atom once relaxed. The special quasirandom structure lies at +146.3. In 549 the atoms left the framework.
